# The electronic properties of each polymorph of Rb3SrCaCdCl9

The nominal charges in Rb3SrCaCdCl9 are Rb +1, Sr +2, Ca +2, Cd +2 and Cl -1. A search with a learned interatomic potential found its low states, of which a few were chosen to stand for the rest. The states were relaxed in DFT (VASP 6.6.1, r²SCAN+rVV10, PAW, a cutoff of 600 eV, no spin-orbit coupling and no U), keeping their symmetry. They were picked by the potential's energies, as the lowest states of the close polymorphs and of some unlike ones, with samples of the orderings, so some low states are left out. The relaxations used a coarser k-mesh than the final energies and bands. A structure is given by its space group, its conventional cell in Å and degrees, and one atom of each site, with its Wyckoff position and fractional coordinates. Wave vectors and meshes refer to the primitive cell that was calculated, which isn't always the one printed. An atom's neighbours are those within 1.2 times the distance of its nearest, with each distance scaled by the two atoms' covalent radii, and any within the sum of those radii.

The states, with their space group (at a looser tolerance than in the listed structures), their energy in meV per atom above the lowest in DFT and in the learned potential, their volume in Å³/atom, and their r²SCAN+rVV10 gap in eV:
F2-1 (one ordering of polymorph F2), P-1: 0.0, +0.2, 28.67, 4.71 (7.51 in the hybrid)
S891 (an ordered state), P1: +0.5, +2.5, 28.39, 4.85 (7.64 in the hybrid)
F2-371 (an ordering of polymorph F2), P1: +0.7, +0.9, 28.68, 4.82 (7.64 in the hybrid)
F1-1 (one ordering of polymorph F1), P1: +1.0, 0.0, 29.73, 5.15 (7.95 in the hybrid)
F2-1021 (an ordering of polymorph F2), P1: +1.5, +1.7, 28.67, 4.80 (7.61 in the hybrid)
S1051 (an ordered state of polymorph S891), P1: +1.6, +3.5, 28.42, 4.78 (7.58 in the hybrid)
F2-1250 (an ordering of polymorph F2), P1: +2.0, +2.2, 28.71, 4.67 (7.47 in the hybrid)
F1-149 (an ordering of polymorph F1), P1: +2.0, +1.0, 29.72, 4.62 (7.46 in the hybrid)
F1-1201 (an ordering of polymorph F1), P1: +3.4, +2.4, 29.75, 4.43 (7.26 in the hybrid)
F3-1 (one ordering of polymorph F3), Cc: +3.5, +2.5, 29.85, 5.14 (7.93 in the hybrid)
F1-SQS (a special quasirandom structure of polymorph F1), P1: +3.8, +2.9, 29.74, 4.50 (7.33 in the hybrid)
F1-2302 (an ordering of polymorph F1), P1: +4.0, +3.0, 29.74, 4.78 (7.64 in the hybrid)
F3-23 (an ordering of polymorph F3), P1: +4.3, +3.4, 29.86, 4.31 (7.13 in the hybrid)
S1087 (an ordered state of polymorph S1094), P1: +5.2, +4.7, 29.79, 4.26 (7.08 in the hybrid)
F3-145 (an ordering of polymorph F3), P1: +5.4, +4.3, 29.89, 4.67 (7.51 in the hybrid)
S1094 (an ordered state), P1: +5.5, +4.9, 29.78, 4.28 (7.08 in the hybrid)
S1102 (an ordered state), P1: +6.1, +5.5, 29.79, 4.27 (7.08 in the hybrid)
S1105 (an ordered state of polymorph S1117), P1: +6.4, +5.7, 29.88, 4.45 (7.28 in the hybrid)
S1114 (an ordered state), P1: +6.4, +6.0, 29.87, 4.26 (7.07 in the hybrid)
S1112 (an ordered state), P1: +6.5, +5.9, 29.88, 4.41 (7.24 in the hybrid)
F3-820 (an ordering of polymorph F3), P1: +6.6, +5.8, 29.90, 4.59 (7.43 in the hybrid)
S1117 (an ordered state), P1: +6.6, +6.0, 29.87, 4.38 (7.19 in the hybrid)
F4-1 (one ordering of polymorph F4), P1: +7.6, +7.6, 29.89, 4.98 (7.80 in the hybrid)
F4-294 (an ordering of polymorph F4), P1: +8.7, +8.7, 29.92, 4.72 (7.55 in the hybrid)
S1189 (an ordered state, assigned to no polymorph), Cm: +9.1, +8.7, 30.05, 5.05 (7.83 in the hybrid)
F4-1518 (an ordering of polymorph F4), P1: +9.4, +9.4, 29.94, 4.43 (7.28 in the hybrid)
F4-916 (an ordering of polymorph F4), P1: +9.4, +9.5, 29.97, 4.46 (7.36 in the hybrid)
S1353 (an ordered state), P1: +19.8, +16.8, 29.47, 4.63 (7.38 in the hybrid)
S1427 (an ordered state), P21: +20.5, +19.5, 29.06, 4.50 (7.23 in the hybrid)
The hybrid's share of exact exchange is 1/ε∞. For F1-1, F1-149, F3-1, S891, F1-SQS, F3-145, S1087, F4-1, S1189, F4-294, F4-1518, F4-916, S1353, S1427, F1-1201, F1-2302, F2-1021, F2-1250, F3-820, F3-23, S1094, S1051, S1102, S1105, S1117, S1112 and S1114 it was taken from another low structure's ε∞. Any other ordering takes its framework's.

The polymorphs in DFT, with the static energy of the lowest state calculated for each, in meV per atom above the lowest of all and then against the competing mixture:
F2: 0.0, +19.9
S891: +0.5, +20.4
F1: +1.0, +20.9
F3: +3.5, +23.4
S1094: +5.2, +25.0
S1102: +6.1, +26.0
S1117: +6.4, +26.2
S1114: +6.4, +26.3
S1112: +6.5, +26.4
F4: +7.6, +27.4
S1353: +19.8, +39.7
S1427: +20.5, +40.4
In static DFT Rb3SrCaCdCl9 lies 19.9 meV/atom above RbCdCl3, RbSr2Cl5, Rb4CdCl6 and RbCaCl3, which are DFT's lowest mixture of the solids that the potential put in a mixture at any temperature. With the potential's free energies shifted by DFT, the lowest polymorph with DFT and its free energy above the products in meV per atom are F1 at +18.1 at 100 K, F4 at +11.0 at 300 K, F4 at +4.1 at 450 K, F4 at -2.6 at 600 K and F4 at -15.4 at 900 K. On that basis, at 100 and 300 K Rb3SrCaCdCl9 is unstable, and would split into Rb4CdCl6, RbCaCl3, RbCdCl3 and RbSr2Cl5; at 450 and 600 K it is within 5 meV/atom of Rb3Cd2Cl7, RbCaCl3 and RbSr2Cl5, which is taken as too close to call; at 900 K it would not split into Rb3Cd2Cl7, RbCaCl3 and RbSr2Cl5.

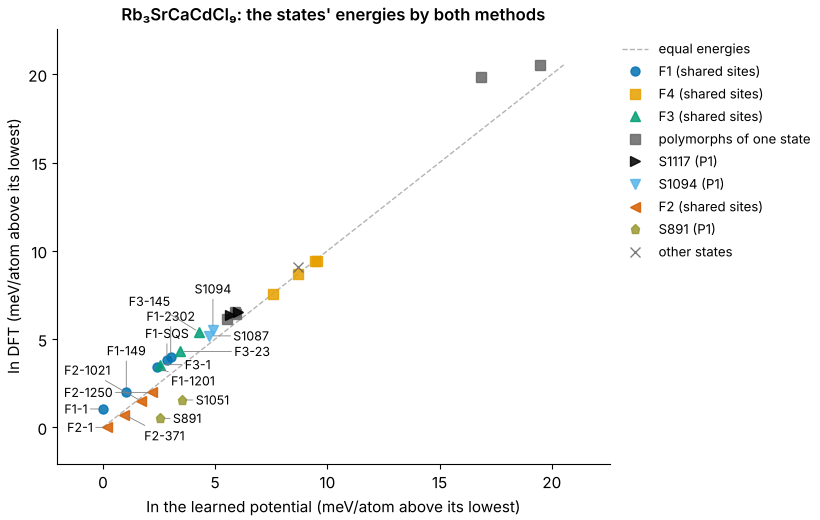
The static energies of the 29 states relaxed in r²SCAN+rVV10 against the learned potential's, by polymorph. DFT puts F2-1 lowest, and the potential's lowest of these, F1-1, 1.0 meV/atom above it. After a common shift the two differ by 0.9 meV/atom, as a root mean square.

## Each polymorph's properties

Each polymorph has its own properties, averaged over its own orderings and no others. An ordering's share is the potential's, for all the orderings that it stands for, times the Boltzmann factor of what DFT changes in the energy of its cell. Where one ordering's DFT energy is rough, its polymorph keeps the potential's shares, and DFT moves no weight. An error of 1 meV per atom in a large cell is several kT, so DFT's shares can fall on one ordering by chance, and the average under the potential's own shares follows in brackets. The spread is that over the orderings. The polymorphs' properties are for static structures, with no thermal expansion and no shift of the gap by vibrations.

Polymorph F2 at 100 K: F2-371 53%, F2-1 47%. That is 2.0 effective orderings, and DFT moved 10% of the weight.
volume: 28.68 Å³/atom, spread 0.00 (28.68)
r²SCAN+rVV10 gap: 4.767 eV, spread 0.053 (4.757)
r²SCAN+rVV10 direct gap: 4.774 eV, spread 0.059 (4.762)
gap in the hybrid: 7.578 eV, spread 0.067 (7.565)
mean inverse hole mass: 0.01 per electron mass, spread 0.07 (0.00)
mean inverse electron mass: 1.17 per electron mass, spread 0.05 (1.16)
framework's ε∞: 2.71

Polymorph F2 at 200 K: F2-371 72%, F2-1 20%, F2-1021 7.2%. That is 1.8 effective orderings, and DFT moved 3.4% of the weight.
volume: 28.68 Å³/atom, spread 0.00 (28.68)
r²SCAN+rVV10 gap: 4.794 eV, spread 0.043 (4.791)
r²SCAN+rVV10 direct gap: 4.803 eV, spread 0.048 (4.799)
gap in the hybrid: 7.611 eV, spread 0.054 (7.607)
mean inverse hole mass: 0.05 per electron mass, spread 0.06 (0.05)
mean inverse electron mass: 1.21 per electron mass, spread 0.05 (1.20)
framework's ε∞: 2.71, over 92% of the weight

Polymorph F2 at 300 K: F2-371 71%, F2-1021 15%, F2-1 12%, F2-1250 1.4%. That is 1.8 effective orderings, and DFT moved 1.5% of the weight.
volume: 28.68 Å³/atom, spread 0.01 (28.68)
r²SCAN+rVV10 gap: 4.800 eV, spread 0.038 (4.798)
r²SCAN+rVV10 direct gap: 4.808 eV, spread 0.042 (4.806)
gap in the hybrid: 7.617 eV, spread 0.047 (7.615)
mean inverse hole mass: 0.07 per electron mass, spread 0.05 (0.06)
mean inverse electron mass: 1.22 per electron mass, spread 0.05 (1.22)
framework's ε∞: 2.71, over 83% of the weight

Polymorph F2 at 450 K: F2-371 65%, F2-1021 23%, F2-1 8.2%, F2-1250 3.5%. That is 2.0 effective orderings, and DFT moved 0.7% of the weight.
volume: 28.68 Å³/atom, spread 0.01 (28.68)
r²SCAN+rVV10 gap: 4.800 eV, spread 0.038 (4.799)
r²SCAN+rVV10 direct gap: 4.808 eV, spread 0.041 (4.807)
gap in the hybrid: 7.617 eV, spread 0.046 (7.616)
mean inverse hole mass: 0.07 per electron mass, spread 0.04 (0.07)
mean inverse electron mass: 1.23 per electron mass, spread 0.05 (1.23)
framework's ε∞: 2.71, over 74% of the weight

Polymorph F2 at 600 K: F2-371 61%, F2-1021 27%, F2-1 6.4%, F2-1250 5.5%. That is 2.2 effective orderings, and DFT moved 0.4% of the weight.
volume: 28.68 Å³/atom, spread 0.01 (28.68)
r²SCAN+rVV10 gap: 4.798 eV, spread 0.040 (4.797)
r²SCAN+rVV10 direct gap: 4.806 eV, spread 0.042 (4.805)
gap in the hybrid: 7.614 eV, spread 0.048 (7.614)
mean inverse hole mass: 0.07 per electron mass, spread 0.04 (0.07)
mean inverse electron mass: 1.23 per electron mass, spread 0.05 (1.23)
framework's ε∞: 2.71, over 67% of the weight

Polymorph F2 at 750 K: F2-371 58%, F2-1021 30%, F2-1250 7.1%, F2-1 5.4%. That is 2.3 effective orderings, and DFT moved 0.3% of the weight.
volume: 28.68 Å³/atom, spread 0.01 (28.68)
r²SCAN+rVV10 gap: 4.796 eV, spread 0.042 (4.795)
r²SCAN+rVV10 direct gap: 4.803 eV, spread 0.044 (4.803)
gap in the hybrid: 7.612 eV, spread 0.050 (7.612)
mean inverse hole mass: 0.08 per electron mass, spread 0.03 (0.08)
mean inverse electron mass: 1.23 per electron mass, spread 0.05 (1.23)
framework's ε∞: 2.71, over 63% of the weight

Polymorph F2 at 900 K: F2-371 55%, F2-1021 31%, F2-1250 8.4%, F2-1 4.8%. That is 2.4 effective orderings, and DFT moved 0.2% of the weight.
volume: 28.68 Å³/atom, spread 0.01 (28.68)
r²SCAN+rVV10 gap: 4.794 eV, spread 0.044 (4.794)
r²SCAN+rVV10 direct gap: 4.802 eV, spread 0.046 (4.801)
gap in the hybrid: 7.610 eV, spread 0.052 (7.610)
mean inverse hole mass: 0.08 per electron mass, spread 0.03 (0.08)
mean inverse electron mass: 1.23 per electron mass, spread 0.05 (1.23)
framework's ε∞: 2.71, over 60% of the weight

Polymorph F2 at 1050 K: F2-371 54%, F2-1021 32%, F2-1250 10%, F2-1 4.4%. That is 2.5 effective orderings, and DFT moved 0.2% of the weight.
volume: 28.68 Å³/atom, spread 0.01 (28.68)
r²SCAN+rVV10 gap: 4.793 eV, spread 0.045 (4.793)
r²SCAN+rVV10 direct gap: 4.800 eV, spread 0.047 (4.800)
gap in the hybrid: 7.608 eV, spread 0.053 (7.608)
mean inverse hole mass: 0.08 per electron mass, spread 0.03 (0.08)
mean inverse electron mass: 1.23 per electron mass, spread 0.05 (1.23)
framework's ε∞: 2.71, over 58% of the weight

Polymorph F2 at 1200 K: F2-371 52%, F2-1021 33%, F2-1250 10%, F2-1 4.2%. That is 2.5 effective orderings, and DFT moved 0.2% of the weight.
volume: 28.68 Å³/atom, spread 0.01 (28.68)
r²SCAN+rVV10 gap: 4.792 eV, spread 0.046 (4.791)
r²SCAN+rVV10 direct gap: 4.799 eV, spread 0.048 (4.799)
gap in the hybrid: 7.607 eV, spread 0.054 (7.606)
mean inverse hole mass: 0.08 per electron mass, spread 0.03 (0.08)
mean inverse electron mass: 1.23 per electron mass, spread 0.05 (1.23)
framework's ε∞: 2.71, over 56% of the weight

Polymorph F2 at 1500 K: F2-371 50%, F2-1021 34%, F2-1250 12%, F2-1 3.8%. That is 2.6 effective orderings, and DFT moved 0.1% of the weight.
volume: 28.68 Å³/atom, spread 0.01 (28.68)
r²SCAN+rVV10 gap: 4.790 eV, spread 0.048 (4.790)
r²SCAN+rVV10 direct gap: 4.797 eV, spread 0.049 (4.797)
gap in the hybrid: 7.604 eV, spread 0.056 (7.604)
mean inverse hole mass: 0.08 per electron mass, spread 0.03 (0.08)
mean inverse electron mass: 1.23 per electron mass, spread 0.05 (1.23)
framework's ε∞: 2.71, over 54% of the weight

Polymorph F2 at 1800 K: F2-371 49%, F2-1021 35%, F2-1250 13%, F2-1 3.5%. That is 2.7 effective orderings, and DFT moved 0.1% of the weight.
volume: 28.68 Å³/atom, spread 0.01 (28.68)
r²SCAN+rVV10 gap: 4.788 eV, spread 0.049 (4.788)
r²SCAN+rVV10 direct gap: 4.795 eV, spread 0.050 (4.795)
gap in the hybrid: 7.603 eV, spread 0.058 (7.603)
mean inverse hole mass: 0.08 per electron mass, spread 0.03 (0.08)
mean inverse electron mass: 1.23 per electron mass, spread 0.06 (1.23)
framework's ε∞: 2.71, over 52% of the weight

Polymorph S891, which is taken as one ordered structure:
volume: 28.39 Å³/atom
r²SCAN+rVV10 gap: 4.855 eV
r²SCAN+rVV10 direct gap: 4.865 eV
gap in the hybrid: 7.644 eV
mean inverse hole mass: 0.24 per electron mass
mean inverse electron mass: 1.53 per electron mass

Polymorph F1 at 100 K: F1-1 92%, F1-149 7.7%. That is 1.2 effective orderings, and DFT moved 2.3% of the weight.
volume: 29.73 Å³/atom, spread 0.00 (29.73)
r²SCAN+rVV10 gap: 5.107 eV, spread 0.140 (5.119)
r²SCAN+rVV10 direct gap: 5.126 eV, spread 0.137 (5.138)
gap in the hybrid: 7.913 eV, spread 0.131 (7.924)
mean inverse hole mass: 0.05 per electron mass, spread 0.02 (0.05)
mean inverse electron mass: 1.58 per electron mass, spread 0.13 (1.59)

Polymorph F1 at 200 K: F1-1 64%, F1-149 30%, F1-1201 5.2%. That is 2.0 effective orderings, and DFT moved 4.0% of the weight.
volume: 29.73 Å³/atom, spread 0.01 (29.73)
r²SCAN+rVV10 gap: 4.951 eV, spread 0.267 (4.973)
r²SCAN+rVV10 direct gap: 4.973 eV, spread 0.264 (4.994)
gap in the hybrid: 7.767 eV, spread 0.251 (7.787)
mean inverse hole mass: 0.08 per electron mass, spread 0.05 (0.07)
mean inverse electron mass: 1.44 per electron mass, spread 0.23 (1.46)

Polymorph F1 at 300 K: F1-1 37%, F1-149 36%, F1-1201 23%, F1-2302 3.6%. That is 3.1 effective orderings, and DFT moved 2.8% of the weight.
volume: 29.73 Å³/atom, spread 0.01 (29.73)
r²SCAN+rVV10 gap: 4.778 eV, spread 0.295 (4.793)
r²SCAN+rVV10 direct gap: 4.799 eV, spread 0.295 (4.814)
gap in the hybrid: 7.603 eV, spread 0.281 (7.617)
mean inverse hole mass: 0.12 per electron mass, spread 0.08 (0.12)
mean inverse electron mass: 1.33 per electron mass, spread 0.22 (1.35)

Polymorph F1 at 450 K: F1-1201 42%, F1-149 29%, F1-1 17%, F1-2302 12%. That is 3.3 effective orderings, and DFT moved 1.2% of the weight.
volume: 29.74 Å³/atom, spread 0.01 (29.74)
r²SCAN+rVV10 gap: 4.647 eV, spread 0.253 (4.652)
r²SCAN+rVV10 direct gap: 4.666 eV, spread 0.254 (4.671)
gap in the hybrid: 7.481 eV, spread 0.246 (7.485)
mean inverse hole mass: 0.17 per electron mass, spread 0.08 (0.17)
mean inverse electron mass: 1.26 per electron mass, spread 0.16 (1.27)

Polymorph F1 at 600 K: F1-1201 49%, F1-149 22%, F1-2302 19%, F1-1 9.5%. That is 3.0 effective orderings, and DFT moved 0.9% of the weight.
volume: 29.74 Å³/atom, spread 0.01 (29.74)
r²SCAN+rVV10 gap: 4.607 eV, spread 0.221 (4.608)
r²SCAN+rVV10 direct gap: 4.625 eV, spread 0.222 (4.626)
gap in the hybrid: 7.445 eV, spread 0.220 (7.445)
mean inverse hole mass: 0.19 per electron mass, spread 0.07 (0.19)
mean inverse electron mass: 1.24 per electron mass, spread 0.13 (1.25)

Polymorph F1 at 750 K: F1-1201 51%, F1-2302 24%, F1-149 18%, F1-1 6.4%. That is 2.8 effective orderings, and DFT moved 0.8% of the weight.
volume: 29.74 Å³/atom, spread 0.01 (29.74)
r²SCAN+rVV10 gap: 4.595 eV, spread 0.204 (4.594)
r²SCAN+rVV10 direct gap: 4.611 eV, spread 0.206 (4.611)
gap in the hybrid: 7.434 eV, spread 0.207 (7.434)
mean inverse hole mass: 0.20 per electron mass, spread 0.06 (0.20)
mean inverse electron mass: 1.24 per electron mass, spread 0.11 (1.24)

Polymorph F1 at 900 K: F1-1201 52%, F1-2302 27%, F1-149 16%, F1-1 4.9%. That is 2.7 effective orderings, and DFT moved 0.7% of the weight.
volume: 29.74 Å³/atom, spread 0.01 (29.74)
r²SCAN+rVV10 gap: 4.590 eV, spread 0.196 (4.590)
r²SCAN+rVV10 direct gap: 4.607 eV, spread 0.197 (4.606)
gap in the hybrid: 7.432 eV, spread 0.201 (7.431)
mean inverse hole mass: 0.20 per electron mass, spread 0.06 (0.20)
mean inverse electron mass: 1.24 per electron mass, spread 0.10 (1.24)

Polymorph F1 at 1050 K: F1-1201 52%, F1-2302 30%, F1-149 14%, F1-1 4.0%. That is 2.6 effective orderings, and DFT moved 0.6% of the weight.
volume: 29.74 Å³/atom, spread 0.01 (29.74)
r²SCAN+rVV10 gap: 4.590 eV, spread 0.191 (4.588)
r²SCAN+rVV10 direct gap: 4.606 eV, spread 0.192 (4.604)
gap in the hybrid: 7.432 eV, spread 0.198 (7.431)
mean inverse hole mass: 0.21 per electron mass, spread 0.05 (0.21)
mean inverse electron mass: 1.23 per electron mass, spread 0.09 (1.23)

Polymorph F1 at 1200 K: F1-1201 52%, F1-2302 32%, F1-149 13%, F1-1 3.4%. That is 2.6 effective orderings, and DFT moved 0.6% of the weight.
volume: 29.74 Å³/atom, spread 0.01 (29.74)
r²SCAN+rVV10 gap: 4.590 eV, spread 0.187 (4.589)
r²SCAN+rVV10 direct gap: 4.606 eV, spread 0.189 (4.604)
gap in the hybrid: 7.433 eV, spread 0.196 (7.432)
mean inverse hole mass: 0.21 per electron mass, spread 0.05 (0.21)
mean inverse electron mass: 1.23 per electron mass, spread 0.08 (1.23)

Polymorph F1 at 1500 K: F1-1201 51%, F1-2302 35%, F1-149 11%, F1-1 2.7%. That is 2.5 effective orderings, and DFT moved 0.5% of the weight.
volume: 29.74 Å³/atom, spread 0.01 (29.74)
r²SCAN+rVV10 gap: 4.591 eV, spread 0.184 (4.590)
r²SCAN+rVV10 direct gap: 4.607 eV, spread 0.185 (4.606)
gap in the hybrid: 7.436 eV, spread 0.194 (7.434)
mean inverse hole mass: 0.21 per electron mass, spread 0.05 (0.21)
mean inverse electron mass: 1.23 per electron mass, spread 0.07 (1.23)

Polymorph F1 at 1800 K: F1-1201 51%, F1-2302 37%, F1-149 11%, F1-1 2.3%. That is 2.5 effective orderings, and DFT moved 0.4% of the weight.
volume: 29.74 Å³/atom, spread 0.01 (29.74)
r²SCAN+rVV10 gap: 4.593 eV, spread 0.182 (4.592)
r²SCAN+rVV10 direct gap: 4.609 eV, spread 0.183 (4.608)
gap in the hybrid: 7.438 eV, spread 0.193 (7.437)
mean inverse hole mass: 0.21 per electron mass, spread 0.05 (0.21)
mean inverse electron mass: 1.23 per electron mass, spread 0.07 (1.23)

Polymorph F3 at 100 K: F3-1 52%, F3-23 48%. That is 2.0 effective orderings, and DFT moved 25% of the weight.
volume: 29.86 Å³/atom, spread 0.01 (29.85)
r²SCAN+rVV10 gap: 4.743 eV, spread 0.414 (4.949)
r²SCAN+rVV10 direct gap: 4.744 eV, spread 0.414 (4.950)
gap in the hybrid: 7.551 eV, spread 0.400 (7.750)
mean inverse hole mass: 0.24 per electron mass, spread 0.07 (0.20)
mean inverse electron mass: 1.27 per electron mass, spread 0.20 (1.37)

Polymorph F3 at 200 K: F3-23 67%, F3-1 16%, F3-145 14%, F3-820 3.2%. That is 2.0 effective orderings, and DFT moved 15% of the weight.
volume: 29.87 Å³/atom, spread 0.01 (29.87)
r²SCAN+rVV10 gap: 4.498 eV, spread 0.305 (4.579)
r²SCAN+rVV10 direct gap: 4.499 eV, spread 0.305 (4.580)
gap in the hybrid: 7.319 eV, spread 0.298 (7.400)
mean inverse hole mass: 0.28 per electron mass, spread 0.06 (0.26)
mean inverse electron mass: 1.11 per electron mass, spread 0.16 (1.13)

Polymorph F3 at 300 K: F3-23 41%, F3-145 33%, F3-820 20%, F3-1 5.8%. That is 3.1 effective orderings, and DFT moved 13% of the weight.
volume: 29.88 Å³/atom, spread 0.02 (29.88)
r²SCAN+rVV10 gap: 4.531 eV, spread 0.220 (4.567)
r²SCAN+rVV10 direct gap: 4.532 eV, spread 0.220 (4.568)
gap in the hybrid: 7.362 eV, spread 0.221 (7.399)
mean inverse hole mass: 0.29 per electron mass, spread 0.06 (0.27)
mean inverse electron mass: 1.04 per electron mass, spread 0.11 (1.04)

Polymorph F3 at 450 K: F3-820 44%, F3-145 36%, F3-23 18%, F3-1 1.7%. That is 2.8 effective orderings, and DFT moved 9.2% of the weight.
volume: 29.89 Å³/atom, spread 0.01 (29.89)
r²SCAN+rVV10 gap: 4.578 eV, spread 0.145 (4.591)
r²SCAN+rVV10 direct gap: 4.579 eV, spread 0.145 (4.593)
gap in the hybrid: 7.415 eV, spread 0.149 (7.429)
mean inverse hole mass: 0.31 per electron mass, spread 0.07 (0.30)
mean inverse electron mass: 1.01 per electron mass, spread 0.07 (1.01)

Polymorph F3 at 600 K: F3-820 57%, F3-145 32%, F3-23 10%. That is 2.3 effective orderings, and DFT moved 6.8% of the weight.
volume: 29.89 Å³/atom, spread 0.01 (29.89)
r²SCAN+rVV10 gap: 4.592 eV, spread 0.109 (4.599)
r²SCAN+rVV10 direct gap: 4.593 eV, spread 0.109 (4.600)
gap in the hybrid: 7.431 eV, spread 0.113 (7.439)
mean inverse hole mass: 0.32 per electron mass, spread 0.07 (0.31)
mean inverse electron mass: 1.00 per electron mass, spread 0.05 (1.00)

Polymorph F3 at 750 K: F3-820 64%, F3-145 29%, F3-23 6.4%. That is 2.0 effective orderings, and DFT moved 5.1% of the weight.
volume: 29.89 Å³/atom, spread 0.01 (29.89)
r²SCAN+rVV10 gap: 4.597 eV, spread 0.090 (4.602)
r²SCAN+rVV10 direct gap: 4.598 eV, spread 0.090 (4.603)
gap in the hybrid: 7.437 eV, spread 0.094 (7.442)
mean inverse hole mass: 0.33 per electron mass, spread 0.07 (0.32)
mean inverse electron mass: 1.00 per electron mass, spread 0.04 (1.00)

Polymorph F3 at 900 K: F3-820 68%, F3-145 26%, F3-23 4.8%. That is 1.9 effective orderings, and DFT moved 4.0% of the weight.
volume: 29.90 Å³/atom, spread 0.01 (29.90)
r²SCAN+rVV10 gap: 4.598 eV, spread 0.079 (4.602)
r²SCAN+rVV10 direct gap: 4.599 eV, spread 0.079 (4.603)
gap in the hybrid: 7.439 eV, spread 0.082 (7.442)
mean inverse hole mass: 0.33 per electron mass, spread 0.07 (0.33)
mean inverse electron mass: 1.00 per electron mass, spread 0.03 (0.99)

Polymorph F3 at 1050 K: F3-820 71%, F3-145 25%, F3-23 3.9%. That is 1.8 effective orderings, and DFT moved 3.3% of the weight.
volume: 29.90 Å³/atom, spread 0.01 (29.90)
r²SCAN+rVV10 gap: 4.599 eV, spread 0.072 (4.602)
r²SCAN+rVV10 direct gap: 4.600 eV, spread 0.072 (4.603)
gap in the hybrid: 7.440 eV, spread 0.075 (7.442)
mean inverse hole mass: 0.34 per electron mass, spread 0.07 (0.33)
mean inverse electron mass: 0.99 per electron mass, spread 0.03 (0.99)

Polymorph F3 at 1200 K: F3-820 73%, F3-145 23%, F3-23 3.3%. That is 1.7 effective orderings, and DFT moved 2.8% of the weight.
volume: 29.90 Å³/atom, spread 0.01 (29.90)
r²SCAN+rVV10 gap: 4.599 eV, spread 0.067 (4.602)
r²SCAN+rVV10 direct gap: 4.600 eV, spread 0.067 (4.603)
gap in the hybrid: 7.440 eV, spread 0.070 (7.442)
mean inverse hole mass: 0.34 per electron mass, spread 0.06 (0.34)
mean inverse electron mass: 0.99 per electron mass, spread 0.03 (0.99)

Polymorph F3 at 1500 K: F3-820 76%, F3-145 21%, F3-23 2.6%. That is 1.6 effective orderings, and DFT moved 2.1% of the weight.
volume: 29.90 Å³/atom, spread 0.01 (29.90)
r²SCAN+rVV10 gap: 4.600 eV, spread 0.060 (4.601)
r²SCAN+rVV10 direct gap: 4.601 eV, spread 0.061 (4.602)
gap in the hybrid: 7.440 eV, spread 0.063 (7.442)
mean inverse hole mass: 0.34 per electron mass, spread 0.06 (0.34)
mean inverse electron mass: 0.99 per electron mass, spread 0.02 (0.99)

Polymorph F3 at 1800 K: F3-820 78%, F3-145 20%, F3-23 2.2%. That is 1.6 effective orderings, and DFT moved 1.6% of the weight.
volume: 29.90 Å³/atom, spread 0.01 (29.90)
r²SCAN+rVV10 gap: 4.600 eV, spread 0.057 (4.601)
r²SCAN+rVV10 direct gap: 4.600 eV, spread 0.057 (4.602)
gap in the hybrid: 7.440 eV, spread 0.059 (7.442)
mean inverse hole mass: 0.35 per electron mass, spread 0.06 (0.34)
mean inverse electron mass: 0.99 per electron mass, spread 0.02 (0.99)

Polymorph S1094, which is taken as one ordered structure:
volume: 29.78 Å³/atom
r²SCAN+rVV10 gap: 4.280 eV
r²SCAN+rVV10 direct gap: 4.288 eV
gap in the hybrid: 7.085 eV
mean inverse hole mass: 0.40 per electron mass
mean inverse electron mass: 1.44 per electron mass

Polymorph S1102, which is taken as one ordered structure:
volume: 29.79 Å³/atom
r²SCAN+rVV10 gap: 4.268 eV
r²SCAN+rVV10 direct gap: 4.272 eV
gap in the hybrid: 7.076 eV
mean inverse hole mass: 0.33 per electron mass
mean inverse electron mass: 1.44 per electron mass

Polymorph S1117, which is taken as one ordered structure:
volume: 29.87 Å³/atom
r²SCAN+rVV10 gap: 4.378 eV
r²SCAN+rVV10 direct gap: 4.378 eV
gap in the hybrid: 7.194 eV
mean inverse hole mass: 0.59 per electron mass
mean inverse electron mass: 1.39 per electron mass

Polymorph S1114, which is taken as one ordered structure:
volume: 29.87 Å³/atom
r²SCAN+rVV10 gap: 4.261 eV
r²SCAN+rVV10 direct gap: 4.261 eV
gap in the hybrid: 7.074 eV
mean inverse hole mass: 0.51 per electron mass
mean inverse electron mass: 1.42 per electron mass

Polymorph S1112, which is taken as one ordered structure:
volume: 29.88 Å³/atom
r²SCAN+rVV10 gap: 4.412 eV
r²SCAN+rVV10 direct gap: 4.434 eV
gap in the hybrid: 7.238 eV
mean inverse hole mass: 0.29 per electron mass
mean inverse electron mass: 1.46 per electron mass

Polymorph F4 at 100 K: F4-1 85%, F4-294 14%. That is 1.3 effective orderings, and DFT moved 2.0% of the weight.
volume: 29.89 Å³/atom, spread 0.01 (29.89)
r²SCAN+rVV10 gap: 4.941 eV, spread 0.092 (4.946)
r²SCAN+rVV10 direct gap: 4.960 eV, spread 0.082 (4.965)
gap in the hybrid: 7.760 eV, spread 0.089 (7.765)
mean inverse hole mass: 0.03 per electron mass, spread 0.03 (0.02)
mean inverse electron mass: 1.37 per electron mass, spread 0.05 (1.37)

Polymorph F4 at 200 K: F4-294 48%, F4-1 37%, F4-1518 10%, F4-916 4.9%. That is 2.6 effective orderings, and DFT moved 2.5% of the weight.
volume: 29.91 Å³/atom, spread 0.02 (29.91)
r²SCAN+rVV10 gap: 4.776 eV, spread 0.182 (4.783)
r²SCAN+rVV10 direct gap: 4.804 eV, spread 0.182 (4.811)
gap in the hybrid: 7.604 eV, spread 0.170 (7.611)
mean inverse hole mass: 0.11 per electron mass, spread 0.12 (0.10)
mean inverse electron mass: 1.33 per electron mass, spread 0.09 (1.33)

Polymorph F4 at 300 K: F4-294 46%, F4-1518 21%, F4-916 17%, F4-1 16%. That is 3.2 effective orderings, and DFT moved 2.2% of the weight.
volume: 29.92 Å³/atom, spread 0.03 (29.92)
r²SCAN+rVV10 gap: 4.660 eV, spread 0.190 (4.665)
r²SCAN+rVV10 direct gap: 4.684 eV, spread 0.200 (4.690)
gap in the hybrid: 7.500 eV, spread 0.172 (7.504)
mean inverse hole mass: 0.18 per electron mass, spread 0.15 (0.18)
mean inverse electron mass: 1.35 per electron mass, spread 0.10 (1.35)

Polymorph F4 at 450 K: F4-294 35%, F4-916 32%, F4-1518 26%, F4-1 7.3%. That is 3.4 effective orderings, and DFT moved 2.3% of the weight.
volume: 29.94 Å³/atom, spread 0.03 (29.94)
r²SCAN+rVV10 gap: 4.584 eV, spread 0.170 (4.588)
r²SCAN+rVV10 direct gap: 4.604 eV, spread 0.184 (4.607)
gap in the hybrid: 7.436 eV, spread 0.150 (7.438)
mean inverse hole mass: 0.23 per electron mass, spread 0.15 (0.23)
mean inverse electron mass: 1.37 per electron mass, spread 0.10 (1.37)

Polymorph F4 at 600 K: F4-916 41%, F4-294 28%, F4-1518 26%, F4-1 4.5%. That is 3.1 effective orderings, and DFT moved 2.0% of the weight.
volume: 29.94 Å³/atom, spread 0.03 (29.94)
r²SCAN+rVV10 gap: 4.552 eV, spread 0.154 (4.555)
r²SCAN+rVV10 direct gap: 4.569 eV, spread 0.168 (4.572)
gap in the hybrid: 7.411 eV, spread 0.135 (7.412)
mean inverse hole mass: 0.25 per electron mass, spread 0.14 (0.25)
mean inverse electron mass: 1.38 per electron mass, spread 0.10 (1.38)

Polymorph F4 at 750 K: F4-916 46%, F4-1518 26%, F4-294 25%, F4-1 3.2%. That is 2.9 effective orderings, and DFT moved 1.7% of the weight.
volume: 29.95 Å³/atom, spread 0.03 (29.94)
r²SCAN+rVV10 gap: 4.535 eV, spread 0.143 (4.537)
r²SCAN+rVV10 direct gap: 4.551 eV, spread 0.157 (4.553)
gap in the hybrid: 7.398 eV, spread 0.124 (7.399)
mean inverse hole mass: 0.26 per electron mass, spread 0.13 (0.26)
mean inverse electron mass: 1.39 per electron mass, spread 0.09 (1.39)

Polymorph F4 at 900 K: F4-916 50%, F4-1518 25%, F4-294 22%, F4-1 2.6%. That is 2.8 effective orderings, and DFT moved 1.4% of the weight.
volume: 29.95 Å³/atom, spread 0.02 (29.95)
r²SCAN+rVV10 gap: 4.526 eV, spread 0.135 (4.527)
r²SCAN+rVV10 direct gap: 4.540 eV, spread 0.149 (4.542)
gap in the hybrid: 7.391 eV, spread 0.117 (7.391)
mean inverse hole mass: 0.26 per electron mass, spread 0.13 (0.26)
mean inverse electron mass: 1.39 per electron mass, spread 0.09 (1.39)

Polymorph F4 at 1050 K: F4-916 53%, F4-1518 25%, F4-294 20%, F4-1 2.2%. That is 2.6 effective orderings, and DFT moved 1.2% of the weight.
volume: 29.95 Å³/atom, spread 0.02 (29.95)
r²SCAN+rVV10 gap: 4.519 eV, spread 0.130 (4.520)
r²SCAN+rVV10 direct gap: 4.533 eV, spread 0.143 (4.535)
gap in the hybrid: 7.386 eV, spread 0.112 (7.386)
mean inverse hole mass: 0.26 per electron mass, spread 0.12 (0.26)
mean inverse electron mass: 1.40 per electron mass, spread 0.09 (1.40)

Polymorph F4 at 1200 K: F4-916 55%, F4-1518 24%, F4-294 19%, F4-1 1.9%. That is 2.5 effective orderings, and DFT moved 1.0% of the weight.
volume: 29.95 Å³/atom, spread 0.02 (29.95)
r²SCAN+rVV10 gap: 4.514 eV, spread 0.125 (4.515)
r²SCAN+rVV10 direct gap: 4.528 eV, spread 0.139 (4.529)
gap in the hybrid: 7.383 eV, spread 0.108 (7.383)
mean inverse hole mass: 0.27 per electron mass, spread 0.12 (0.27)
mean inverse electron mass: 1.40 per electron mass, spread 0.08 (1.40)

Polymorph F4 at 1500 K: F4-916 58%, F4-1518 24%, F4-294 17%, F4-1 1.6%. That is 2.4 effective orderings, and DFT moved 0.8% of the weight.
volume: 29.95 Å³/atom, spread 0.02 (29.95)
r²SCAN+rVV10 gap: 4.508 eV, spread 0.119 (4.509)
r²SCAN+rVV10 direct gap: 4.522 eV, spread 0.132 (4.523)
gap in the hybrid: 7.379 eV, spread 0.103 (7.379)
mean inverse hole mass: 0.27 per electron mass, spread 0.12 (0.27)
mean inverse electron mass: 1.40 per electron mass, spread 0.08 (1.40)

Polymorph F4 at 1800 K: F4-916 60%, F4-1518 23%, F4-294 16%, F4-1 1.4%. That is 2.3 effective orderings, and DFT moved 0.7% of the weight.
volume: 29.95 Å³/atom, spread 0.02 (29.95)
r²SCAN+rVV10 gap: 4.505 eV, spread 0.115 (4.505)
r²SCAN+rVV10 direct gap: 4.518 eV, spread 0.128 (4.518)
gap in the hybrid: 7.376 eV, spread 0.100 (7.376)
mean inverse hole mass: 0.27 per electron mass, spread 0.11 (0.27)
mean inverse electron mass: 1.40 per electron mass, spread 0.08 (1.40)

Polymorph S1353, which is taken as one ordered structure:
volume: 29.47 Å³/atom
r²SCAN+rVV10 gap: 4.632 eV
r²SCAN+rVV10 direct gap: 4.684 eV
gap in the hybrid: 7.384 eV
mean inverse hole mass: 0.15 per electron mass
mean inverse electron mass: 1.53 per electron mass

Polymorph S1427, which is taken as one ordered structure:
volume: 29.06 Å³/atom
r²SCAN+rVV10 gap: 4.502 eV
r²SCAN+rVV10 direct gap: 4.577 eV
gap in the hybrid: 7.234 eV
mean inverse hole mass: 0.48 per electron mass
mean inverse electron mass: 1.64 per electron mass

The average r²SCAN+rVV10 gap of polymorph F1 at 300 K, as each ordering's share times its value:
F1-1: 0.3697 × 5.148 = 1.9032
F1-149: 0.3627 × 4.624 = 1.6772
F1-1201: 0.2312 × 4.429 = 1.0240
F1-2302: 0.0364 × 4.776 = 0.1737
The sum is 4.7782 over shares of 1.0000, which gives 4.778 eV.

The average r²SCAN+rVV10 gap of polymorph F1 at 900 K, as each ordering's share times its value:
F1-1201: 0.5179 × 4.429 = 2.2939
F1-2302: 0.2748 × 4.776 = 1.3125
F1-149: 0.1587 × 4.624 = 0.7339
F1-1: 0.0486 × 5.148 = 0.2502
The sum is 4.5905 over shares of 1.0000, which gives 4.590 eV.

The average r²SCAN+rVV10 gap of polymorph F4 at 300 K, as each ordering's share times its value:
F4-294: 0.4559 × 4.725 = 2.1540
F4-1518: 0.2098 × 4.435 = 0.9304
F4-916: 0.1716 × 4.461 = 0.7655
F4-1: 0.1626 × 4.979 = 0.8095
The sum is 4.6594 over shares of 0.9999, which gives 4.660 eV.

The average r²SCAN+rVV10 gap of polymorph F4 at 900 K, as each ordering's share times its value:
F4-916: 0.5009 × 4.461 = 2.2344
F4-1518: 0.2533 × 4.435 = 1.1233
F4-294: 0.2199 × 4.725 = 1.0390
F4-1: 0.0259 × 4.979 = 0.1289
The sum is 4.5255 over shares of 1.0000, which gives 4.526 eV.

The average r²SCAN+rVV10 gap of polymorph F3 at 300 K, as each ordering's share times its value:
F3-23: 0.4128 × 4.309 = 1.7790
F3-145: 0.3282 × 4.668 = 1.5319
F3-820: 0.2015 × 4.590 = 0.9248
F3-1: 0.0575 × 5.139 = 0.2955
The sum is 4.5311 over shares of 1.0000, which gives 4.531 eV.

The average r²SCAN+rVV10 gap of polymorph F3 at 900 K, as each ordering's share times its value:
F3-820: 0.6847 × 4.590 = 3.1425
F3-145: 0.2639 × 4.668 = 1.2318
F3-23: 0.0482 × 4.309 = 0.2076
F3-1: 0.0032 × 5.139 = 0.0166
The sum is 4.5984 over shares of 1.0000, which gives 4.598 eV.

The average r²SCAN+rVV10 gap of polymorph F2 at 300 K, as each ordering's share times its value:
F2-371: 0.7100 × 4.818 = 3.4206
F2-1021: 0.1518 × 4.798 = 0.7284
F2-1: 0.1244 × 4.711 = 0.5860
F2-1250: 0.0137 × 4.672 = 0.0640
The sum is 4.7990 over shares of 0.9999, which gives 4.800 eV.

The average r²SCAN+rVV10 gap of polymorph F2 at 900 K, as each ordering's share times its value:
F2-371: 0.5536 × 4.818 = 2.6671
F2-1021: 0.3135 × 4.798 = 1.5043
F2-1250: 0.0845 × 4.672 = 0.3946
F2-1: 0.0484 × 4.711 = 0.2282
The sum is 4.7942 over shares of 1.0000, which gives 4.794 eV.

The mean density of states of polymorph F1 at 300 K, per eV and atom, every 0.2 eV from -8 eV, with each ordering's valence top or Fermi level at 0:
0.71 0.00 0.00 0.00 0.00 0.00 0.00 0.05 0.33 1.32 1.38 0.25 0.00 0.00 0.00 0.00 0.00 0.00 0.00 0.00 0.00 0.00 0.03 0.07 0.15 0.28 0.10 0.03 0.02 0.25 0.66 0.81 0.84 1.43 1.76 1.53 1.67 2.11 2.77 2.57 0.89 0.03 0.00 0.00 0.00 0.00 0.00 0.00 0.00 0.00 0.00 0.00 0.00 0.00 0.00 0.00 0.00 0.00 0.00 0.00 0.00 0.00 0.01 0.03 0.06 0.02 0.05 0.19 0.18 0.06 0.05

The mean density of states of polymorph F1 at 900 K, per eV and atom, every 0.2 eV from -8 eV, with each ordering's valence top or Fermi level at 0:
0.49 0.00 0.00 0.00 0.00 0.00 0.00 0.09 0.54 1.66 0.98 0.07 0.00 0.00 0.00 0.00 0.00 0.00 0.00 0.00 0.00 0.00 0.06 0.09 0.19 0.18 0.10 0.04 0.03 0.32 0.68 0.72 0.83 1.52 1.82 1.64 1.70 2.15 2.72 2.46 0.73 0.02 0.00 0.00 0.00 0.00 0.00 0.00 0.00 0.00 0.00 0.00 0.00 0.00 0.00 0.00 0.00 0.00 0.00 0.00 0.00 0.00 0.01 0.04 0.06 0.04 0.08 0.20 0.08 0.07 0.06

The mean density of states of polymorph F4 at 300 K, per eV and atom, every 0.2 eV from -8 eV, with each ordering's valence top or Fermi level at 0:
0.00 0.00 0.00 0.00 0.00 0.00 0.01 0.12 0.58 1.44 1.09 0.09 0.00 0.00 0.00 0.00 0.00 0.00 0.00 0.00 0.00 0.02 0.06 0.14 0.18 0.16 0.10 0.02 0.09 0.46 0.73 0.73 1.11 1.62 1.75 1.58 1.82 2.06 2.33 2.21 0.82 0.03 0.00 0.00 0.00 0.00 0.00 0.00 0.00 0.00 0.00 0.00 0.00 0.00 0.00 0.00 0.00 0.00 0.00 0.00 0.00 0.00 0.01 0.02 0.06 0.06 0.08 0.13 0.09 0.08 0.08

The mean density of states of polymorph F4 at 900 K, per eV and atom, every 0.2 eV from -8 eV, with each ordering's valence top or Fermi level at 0:
0.00 0.00 0.00 0.00 0.00 0.00 0.02 0.21 0.81 1.54 0.71 0.05 0.00 0.00 0.00 0.00 0.00 0.00 0.00 0.00 0.00 0.03 0.10 0.12 0.19 0.14 0.06 0.04 0.18 0.51 0.67 0.73 1.22 1.62 1.69 1.66 1.89 2.15 2.29 1.99 0.70 0.03 0.00 0.00 0.00 0.00 0.00 0.00 0.00 0.00 0.00 0.00 0.00 0.00 0.00 0.00 0.00 0.00 0.00 0.00 0.00 0.00 0.01 0.03 0.08 0.04 0.07 0.16 0.09 0.08 0.06

The mean density of states of polymorph F3 at 300 K, per eV and atom, every 0.2 eV from -8 eV, with each ordering's valence top or Fermi level at 0:
0.20 0.00 0.00 0.00 0.00 0.00 0.00 0.10 0.43 1.49 1.17 0.13 0.00 0.00 0.00 0.00 0.00 0.00 0.00 0.00 0.00 0.01 0.04 0.08 0.17 0.25 0.10 0.02 0.04 0.35 0.69 0.82 0.85 1.63 1.74 1.50 1.73 2.19 2.73 2.35 0.69 0.02 0.00 0.00 0.00 0.00 0.00 0.00 0.00 0.00 0.00 0.00 0.00 0.00 0.00 0.00 0.00 0.00 0.00 0.00 0.00 0.01 0.02 0.02 0.04 0.04 0.06 0.15 0.16 0.09 0.04

The mean density of states of polymorph F3 at 900 K, per eV and atom, every 0.2 eV from -8 eV, with each ordering's valence top or Fermi level at 0:
0.19 0.00 0.00 0.00 0.00 0.00 0.00 0.05 0.42 1.52 1.26 0.09 0.00 0.00 0.00 0.00 0.00 0.00 0.00 0.00 0.00 0.00 0.04 0.08 0.21 0.21 0.11 0.01 0.02 0.33 0.73 0.80 0.74 1.57 1.77 1.57 1.70 2.18 2.68 2.43 0.77 0.03 0.00 0.00 0.00 0.00 0.00 0.00 0.00 0.00 0.00 0.00 0.00 0.00 0.00 0.00 0.00 0.00 0.00 0.00 0.00 0.00 0.00 0.04 0.02 0.06 0.07 0.17 0.14 0.10 0.06

The mean density of states of polymorph F2 at 300 K, per eV and atom, every 0.2 eV from -8 eV, with each ordering's valence top or Fermi level at 0:
0.41 0.00 0.00 0.00 0.00 0.00 0.00 0.00 0.18 1.07 1.92 0.18 0.00 0.00 0.00 0.00 0.00 0.00 0.00 0.00 0.00 0.00 0.00 0.01 0.13 0.24 0.21 0.08 0.00 0.07 0.59 0.99 1.15 1.49 1.72 1.84 1.93 2.04 2.15 2.36 0.97 0.04 0.00 0.00 0.00 0.00 0.00 0.00 0.00 0.00 0.00 0.00 0.00 0.00 0.00 0.00 0.00 0.00 0.00 0.00 0.00 0.00 0.00 0.00 0.03 0.10 0.11 0.16 0.10 0.15 0.02

The mean density of states of polymorph F2 at 900 K, per eV and atom, every 0.2 eV from -8 eV, with each ordering's valence top or Fermi level at 0:
0.45 0.00 0.00 0.00 0.00 0.00 0.00 0.00 0.18 1.08 1.92 0.17 0.00 0.00 0.00 0.00 0.00 0.00 0.00 0.00 0.00 0.00 0.00 0.00 0.14 0.23 0.20 0.08 0.00 0.07 0.57 1.02 1.16 1.46 1.71 1.84 1.95 2.04 2.14 2.35 0.99 0.04 0.00 0.00 0.00 0.00 0.00 0.00 0.00 0.00 0.00 0.00 0.00 0.00 0.00 0.00 0.00 0.00 0.00 0.00 0.00 0.00 0.00 0.00 0.03 0.11 0.12 0.14 0.10 0.15 0.02

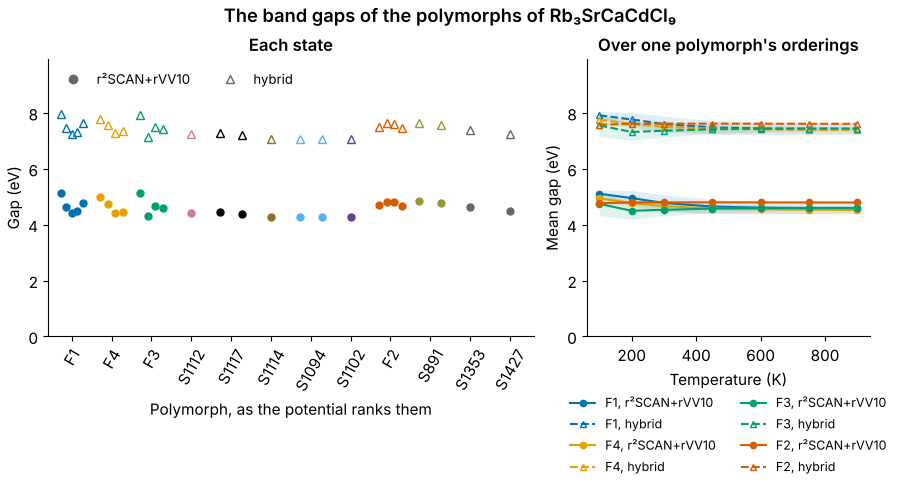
Left, the gaps of each polymorph's states that have DFT, with the hybrid's as triangles; in r²SCAN+rVV10 F1 has 4.43 to 5.15 eV, counting the cell that began quasirandom. Right, each polymorph with shared sites averaged over its own static orderings alone, with their spread shaded. In r²SCAN+rVV10 F1 has 4.78 eV at 300 K and 4.59 at 900 K; F4 has 4.66 eV at 300 K and 4.53 at 900 K; F3 has 4.53 eV at 300 K and 4.60 at 900 K; F2 has 4.80 eV at 300 K and 4.79 at 900 K.

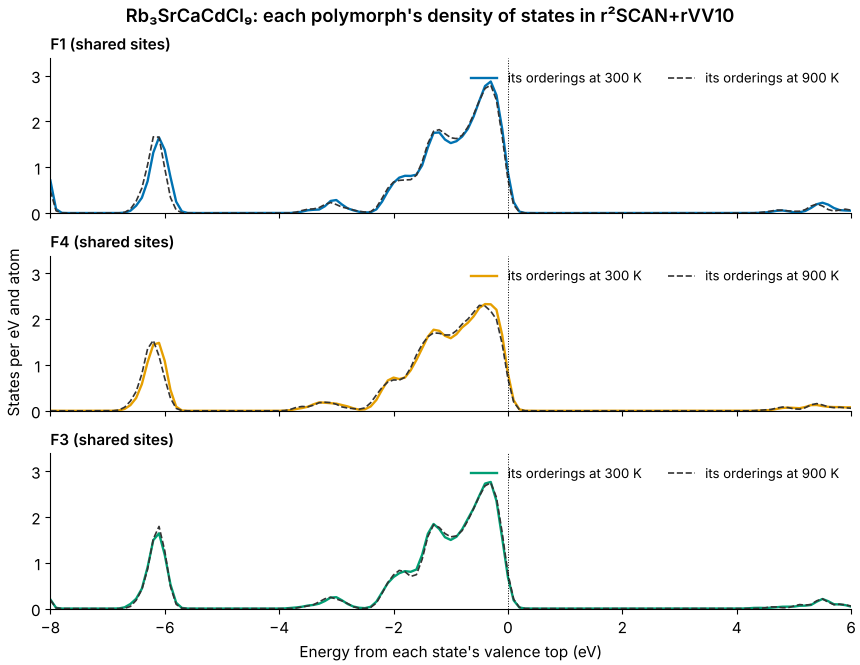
The density of states of F1, F4 and F3, the lowest 3 polymorphs in the potential at 300 K that have DFT. F1, F4 and F3 are each averaged over its own static orderings, as weighted at 300 and 900 K. Each state's valence top is put at 0, and each is smeared by 0.1 eV.

A check of the orderings' shares in the averages from VASP (r2SCAN+rVV10), printed by the script:
polymorph F4:
     state meV/atom  used 300 K  corrected  used 900 K  corrected
      F4-1      7.6       0.163      0.125       0.026      0.021
    F4-294      8.7       0.456      0.370       0.220      0.197
   F4-1518      9.4       0.210      0.241       0.253      0.385
    F4-916      9.4       0.172      0.264       0.501      0.396
mean gap at 300 K: used 4.660, corrected 4.617 eV
mean volume at 300 K: used 29.925, corrected 29.932 Å³/atom
free energy above the lowest polymorph at 300 K: used 0.0, corrected 0.0 meV/atom
Each ordering's weight goes to the DFT state nearest to it in the potential's energy. The shares used in the other outputs took the states' energies after a further relaxation, which the orderings hadn't had, and so misplace weight. The corrected ones take the search's energies for both.
